# Raman spectra of a single crystal: Sc3Si2As3F32, polymorph S1

The nominal charges in Sc3Si2As3F32 are Sc +3, Si +4, As +5 and F -1.

The modes are from r²SCAN+rVV10, and the response to a field from r²SCAN, in our DFT code.

A single crystal shows a mode's Raman tensor entry by entry. With the laser polarised along i and the analyser along j, a line's area goes as the square of the entry ij, summed over a degenerate mode's partners, times (ν₀ − ν)⁴ (n + 1)/ν, as in a powder. The tensors are those calculated for the Raman spectrum, in the Cartesian axes of the relaxed cell, and are printed in its log.

The largest area is that of the mode at 686 cm⁻¹ (A) in the geometry yy, where the squared entry is 1.5169 Å⁴/amu. With that as 100, at 532 nm and 300 K, the areas are:

| cm⁻¹ | Symmetry | xx | yy | zz | yz | xz | xy |
| --- | --- | --- | --- | --- | --- | --- | --- |
| 31.4 | A | 0.1 | 1.3 | 0.5 | 10.0 | 0.2 | 3.7 |
| 37.2 | A | 3.1 | 1.8 | 0.7 | 1.1 | 0.2 | 0.3 |
| 42.0 | A | 2.2 | 0.6 | 2.5 | 0.2 | 4.6 | 0.0 |
| 44.5 | A | 0.7 | 0.1 | 0.0 | 2.2 | 17.0 | 0.0 |
| 50.2 | A | 1.2 | 1.8 | 1.7 | 0.6 | 1.8 | 2.9 |
| 53.4 | A | 13.9 | 0.3 | 17.7 | 0.3 | 0.5 | 2.8 |
| 57.8 | A | 3.0 | 0.5 | 4.7 | 8.4 | 1.5 | 0.6 |
| 59.8 | A | 1.2 | 0.1 | 17.1 | 0.0 | 0.0 | 0.0 |
| 62.1 | A | 9.2 | 0.0 | 1.6 | 2.4 | 5.2 | 0.0 |
| 62.4 | A | 4.4 | 5.2 | 4.3 | 1.9 | 0.6 | 3.9 |
| 66.8 | A | 0.1 | 0.3 | 0.4 | 2.2 | 1.8 | 5.1 |
| 71.0 | A | 4.2 | 1.2 | 1.8 | 3.7 | 1.1 | 1.8 |
| 77.8 | A | 0.5 | 0.0 | 0.2 | 0.7 | 0.3 | 2.2 |
| 78.9 | A | 12.7 | 0.4 | 1.1 | 6.5 | 2.7 | 2.6 |
| 83.1 | A | 0.0 | 0.9 | 0.4 | 0.1 | 1.3 | 0.1 |
| 88.1 | A | 0.5 | 0.7 | 0.2 | 0.1 | 0.0 | 0.0 |
| 89.3 | A | 4.3 | 3.7 | 0.1 | 5.7 | 0.5 | 0.1 |
| 95.4 | A | 3.9 | 0.6 | 7.8 | 0.1 | 1.8 | 0.0 |
| 97.9 | A | 1.3 | 2.3 | 0.0 | 0.2 | 0.8 | 1.0 |
| 100.0 | A | 0.6 | 0.7 | 0.5 | 0.3 | 0.3 | 0.1 |
| 105.1 | A | 1.4 | 3.0 | 0.1 | 0.1 | 0.6 | 8.8 |
| 106.5 | A | 0.0 | 7.1 | 10.5 | 0.1 | 2.2 | 1.7 |
| 113.4 | A | 0.5 | 0.7 | 0.0 | 1.4 | 1.2 | 0.3 |
| 114.1 | A | 1.2 | 0.7 | 10.0 | 0.9 | 1.0 | 0.4 |
| 120.0 | A | 3.7 | 1.3 | 2.1 | 1.9 | 0.4 | 0.3 |
| 123.2 | A | 5.6 | 0.1 | 0.0 | 2.1 | 2.3 | 5.2 |
| 131.0 | A | 0.3 | 3.2 | 0.0 | 0.7 | 0.4 | 0.3 |
| 137.4 | A | 6.5 | 6.2 | 31.7 | 0.0 | 0.7 | 0.0 |
| 148.1 | A | 1.2 | 2.2 | 0.0 | 1.5 | 0.0 | 1.7 |
| 152.9 | A | 0.0 | 9.1 | 1.5 | 0.9 | 0.2 | 0.1 |
| 153.8 | A | 0.0 | 15.3 | 18.0 | 2.6 | 0.3 | 0.3 |
| 158.9 | A | 1.8 | 3.1 | 8.2 | 1.3 | 0.3 | 1.2 |
| 165.7 | A | 2.3 | 0.0 | 0.2 | 0.7 | 0.9 | 0.1 |
| 187.3 | A | 0.1 | 0.5 | 8.3 | 0.0 | 1.1 | 0.0 |
| 190.4 | A | 1.4 | 0.5 | 1.0 | 0.0 | 0.5 | 0.1 |
| 195.9 | A | 0.7 | 0.4 | 0.1 | 0.9 | 2.6 | 0.0 |
| 202.8 | A | 2.7 | 0.1 | 1.8 | 0.0 | 0.4 | 2.7 |
| 211.3 | A | 1.1 | 0.1 | 1.6 | 0.6 | 0.1 | 0.0 |
| 223.2 | A | 0.0 | 0.3 | 0.1 | 0.9 | 0.4 | 0.7 |
| 232.0 | A | 0.0 | 1.0 | 0.4 | 0.0 | 0.2 | 0.2 |
| 238.5 | A | 2.3 | 0.0 | 5.6 | 1.4 | 0.2 | 0.8 |
| 238.9 | A | 0.0 | 1.1 | 1.1 | 1.2 | 0.5 | 0.8 |
| 242.7 | A | 0.0 | 0.7 | 0.9 | 2.2 | 0.0 | 0.9 |
| 246.1 | A | 0.0 | 0.1 | 7.8 | 0.5 | 0.0 | 0.9 |
| 247.0 | A | 2.0 | 0.0 | 6.5 | 0.2 | 0.0 | 0.2 |
| 248.1 | A | 0.1 | 3.0 | 22.2 | 0.2 | 0.0 | 0.0 |
| 253.0 | A | 0.4 | 4.6 | 7.2 | 1.9 | 0.1 | 0.0 |
| 254.1 | A | 1.0 | 0.1 | 4.6 | 0.2 | 1.4 | 1.8 |
| 260.9 | A | 0.0 | 6.3 | 3.4 | 0.0 | 0.1 | 0.1 |
| 266.3 | A | 1.4 | 2.7 | 1.2 | 1.8 | 0.4 | 0.1 |
| 272.2 | A | 3.8 | 0.1 | 3.2 | 0.9 | 0.4 | 0.4 |
| 273.7 | A | 1.4 | 0.1 | 0.4 | 0.0 | 9.9 | 0.3 |
| 274.8 | A | 0.0 | 0.3 | 0.5 | 0.3 | 0.2 | 1.1 |
| 282.9 | A | 1.1 | 5.6 | 0.1 | 0.7 | 0.0 | 0.5 |
| 285.7 | A | 0.0 | 0.1 | 0.2 | 6.4 | 8.5 | 0.4 |
| 286.6 | A | 0.0 | 0.3 | 1.4 | 6.0 | 4.0 | 1.3 |
| 319.6 | A | 6.5 | 5.8 | 0.8 | 0.6 | 1.0 | 0.8 |
| 329.9 | A | 0.2 | 1.8 | 0.0 | 0.1 | 0.1 | 0.1 |
| 334.8 | A | 2.9 | 0.2 | 2.3 | 6.1 | 2.5 | 0.0 |
| 336.5 | A | 10.4 | 20.0 | 1.6 | 5.3 | 4.8 | 0.0 |
| 339.1 | A | 0.3 | 3.6 | 6.2 | 2.2 | 0.3 | 1.8 |
| 342.9 | A | 0.0 | 2.8 | 2.2 | 2.8 | 1.5 | 3.3 |
| 347.1 | A | 0.9 | 3.1 | 5.2 | 2.4 | 2.1 | 0.6 |
| 349.3 | A | 7.7 | 0.1 | 1.2 | 11.0 | 2.7 | 0.3 |
| 350.6 | A | 0.3 | 0.1 | 0.5 | 1.4 | 2.1 | 0.2 |
| 353.9 | A | 8.3 | 2.5 | 1.9 | 2.3 | 0.1 | 0.3 |
| 357.8 | A | 4.5 | 0.1 | 0.2 | 4.2 | 6.3 | 15.4 |
| 359.9 | A | 2.6 | 1.1 | 0.4 | 6.8 | 0.1 | 0.1 |
| 361.7 | A | 3.1 | 0.4 | 0.9 | 2.9 | 0.0 | 5.5 |
| 364.7 | A | 0.6 | 0.0 | 0.8 | 0.3 | 3.1 | 4.3 |
| 366.9 | A | 0.1 | 4.3 | 0.1 | 7.0 | 4.2 | 2.2 |
| 369.6 | A | 0.0 | 0.3 | 0.0 | 0.5 | 1.1 | 2.0 |
| 374.1 | A | 4.4 | 0.3 | 1.3 | 2.1 | 0.7 | 1.3 |
| 374.9 | A | 8.0 | 0.1 | 0.0 | 0.0 | 0.0 | 0.2 |
| 377.5 | A | 0.1 | 4.3 | 5.4 | 0.3 | 0.4 | 1.3 |
| 378.3 | A | 2.6 | 1.2 | 1.9 | 5.1 | 4.3 | 0.5 |
| 381.8 | A | 0.1 | 0.1 | 1.3 | 0.0 | 1.7 | 8.4 |
| 383.9 | A | 2.2 | 0.3 | 0.0 | 4.5 | 0.1 | 1.0 |
| 388.4 | A | 1.4 | 1.3 | 8.4 | 1.7 | 2.6 | 0.0 |
| 393.4 | A | 3.6 | 0.4 | 1.3 | 0.1 | 0.6 | 0.4 |
| 396.0 | A | 0.0 | 2.0 | 11.8 | 0.0 | 0.0 | 0.3 |
| 406.1 | A | 4.6 | 1.5 | 0.9 | 0.0 | 2.0 | 0.3 |
| 413.5 | A | 3.9 | 0.0 | 0.2 | 0.0 | 4.4 | 2.4 |
| 432.0 | A | 0.9 | 0.5 | 1.2 | 0.5 | 0.5 | 0.0 |
| 441.9 | A | 2.2 | 0.0 | 10.6 | 0.0 | 0.5 | 1.5 |
| 454.8 | A | 5.0 | 2.1 | 0.5 | 1.7 | 0.0 | 0.2 |
| 462.1 | A | 0.6 | 1.1 | 3.1 | 1.2 | 3.6 | 1.4 |
| 468.4 | A | 11.0 | 1.9 | 1.0 | 1.0 | 1.7 | 0.7 |
| 480.6 | A | 0.0 | 0.1 | 1.3 | 0.0 | 6.8 | 0.0 |
| 481.3 | A | 0.0 | 0.6 | 0.7 | 14.4 | 1.2 | 0.1 |
| 510.1 | A | 12.7 | 23.4 | 2.1 | 1.6 | 0.5 | 0.2 |
| 518.5 | A | 0.3 | 9.7 | 11.4 | 0.3 | 3.8 | 0.0 |
| 533.9 | A | 10.4 | 9.5 | 20.6 | 0.3 | 0.7 | 6.1 |
| 544.2 | A | 1.3 | 8.8 | 0.0 | 0.2 | 0.0 | 0.0 |
| 556.2 | A | 13.9 | 2.8 | 23.3 | 1.6 | 0.0 | 0.8 |
| 597.1 | A | 0.5 | 6.0 | 2.5 | 0.3 | 0.4 | 1.2 |
| 600.0 | A | 6.7 | 0.4 | 6.2 | 0.0 | 0.2 | 1.0 |
| 648.7 | A | 56.4 | 57.5 | 18.1 | 0.0 | 0.5 | 2.3 |
| 663.4 | A | 8.8 | 37.4 | 2.3 | 0.2 | 0.2 | 0.1 |
| 677.1 | A | 63.8 | 10.2 | 25.9 | 0.0 | 1.5 | 5.6 |
| 685.9 | A | 40.1 | 100.0 | 51.8 | 0.1 | 0.0 | 0.0 |
| 714.7 | A | 22.1 | 10.6 | 0.9 | 0.2 | 1.9 | 0.0 |
| 721.5 | A | 39.0 | 31.1 | 58.6 | 0.5 | 4.5 | 0.0 |
| 743.9 | A | 8.7 | 1.0 | 6.7 | 0.0 | 0.4 | 0.8 |
| 748.0 | A | 26.3 | 28.1 | 43.2 | 1.6 | 1.2 | 0.2 |
| 759.4 | A | 9.9 | 18.6 | 38.9 | 5.4 | 1.1 | 0.1 |
| 762.3 | A | 0.5 | 1.1 | 0.5 | 0.0 | 0.0 | 0.2 |
| 767.1 | A | 12.1 | 22.8 | 32.5 | 0.1 | 0.2 | 0.2 |
| 771.6 | A | 2.1 | 6.5 | 12.0 | 0.1 | 1.2 | 0.3 |
| 784.1 | A | 0.5 | 1.0 | 0.0 | 0.0 | 0.0 | 0.1 |
| 785.4 | A | 28.7 | 20.6 | 40.3 | 0.2 | 0.1 | 0.0 |
| 924.3 | A | 4.1 | 4.5 | 0.3 | 0.2 | 0.0 | 0.0 |
| 997.0 | A | 1.4 | 0.0 | 0.1 | 1.4 | 0.1 | 0.2 |
| 1012.1 | A | 0.0 | 0.1 | 0.1 | 0.3 | 0.3 | 1.1 |
| 1021.8 | A | 0.4 | 0.3 | 3.1 | 0.1 | 0.1 | 0.2 |
| 1032.6 | A | 0.0 | 0.0 | 0.8 | 0.5 | 0.0 | 0.7 |
| 1043.3 | A | 0.8 | 0.2 | 0.9 | 1.5 | 0.0 | 0.4 |

The polar modes' values are for transverse waves, and a geometry that makes a longitudinal or an oblique wave would shift them.

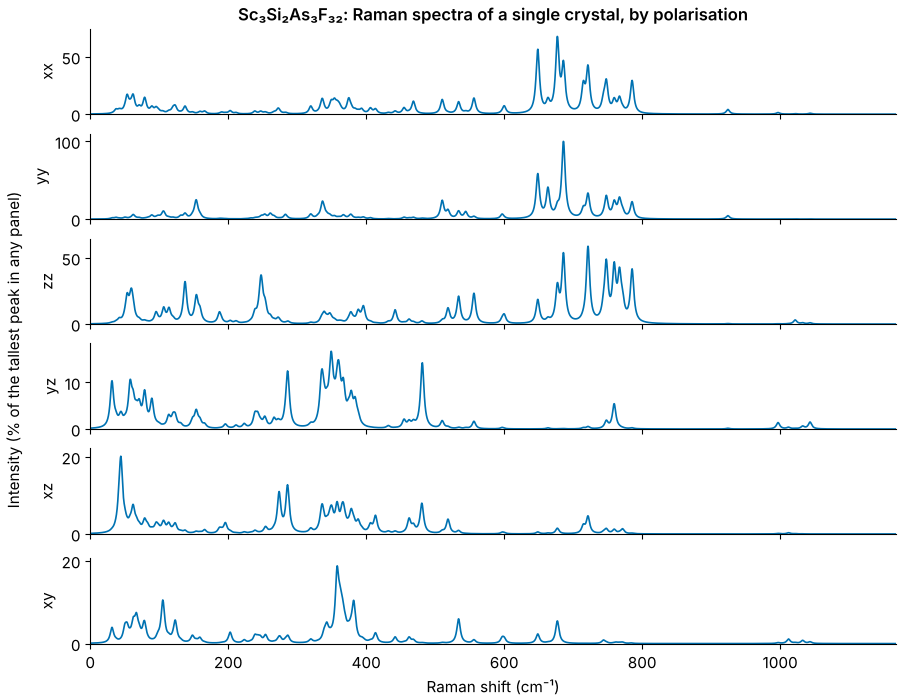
The Raman spectra of a single crystal of polymorph S1 of Sc3Si2As3F32 at 532 nm and 300 K, with resonance left out. Each panel's two letters are the Cartesian axes along which the incoming and the scattered light are polarised, and each has its own scale. Lines are drawn 6 cm⁻¹ wide.
